# Thermoelectric transport: Ba12Zr2Ti2Si3Ge3Pb2O36, polymorph F1

The bands are VASP's, in r²SCAN, with a Hubbard U where the polymorph has one.

The nominal charges in Ba12Zr2Ti2Si3Ge3Pb2O36 are Ba +2, Zr +4, Ti +4, Si +4, Ge +4, Pb +4 and O -2.

## Thermoelectric transport in Ba12Zr2Ti2Si3Ge3Pb2O36 (F1)

The values are those of state F1-1, which stands for the polymorph. The bands, and any rates of scattering, are those of the calculation of the carriers.

### From the bands alone

The Seebeck coefficient S is the mean entropy that a carrier takes with it, over its charge. It depends on how the time between collisions changes with energy, and not on its size, so with few carriers, all of one kind, the bands nearly settle it. Rigid bands are filled to each doping. Two simple models show how much it hangs on the scattering: one time for all carriers, and a rate in proportion to the density of states, as sound waves give. σ/τ is the conductivity for each second of that one time. A mean S is tr(σS)/tr σ, in which each direction counts by its conductivity, so off-diagonal terms can put it outside the three entries shown. The second model's rate can turn the sign of S, which is that model's doing and no prediction. Where heat excites about as many carriers as the doping gives, electrons and holes cancel in S, which then hangs on the gap and on the ratio of their times.

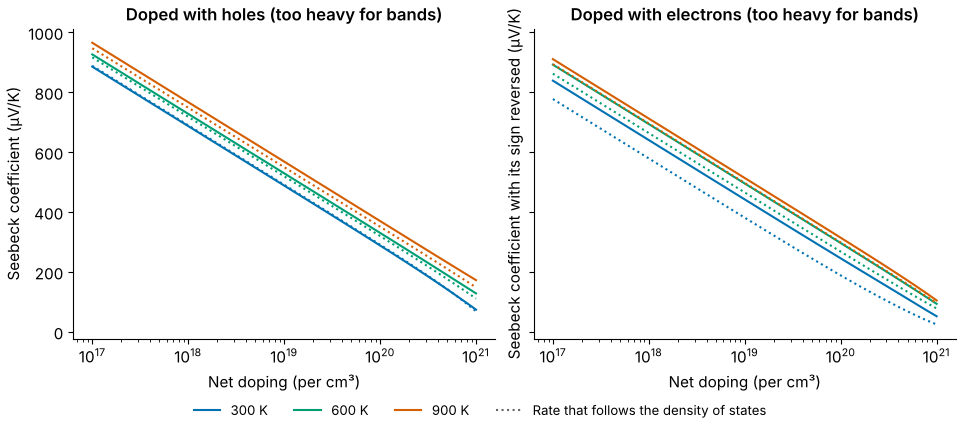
The Seebeck coefficient of Ba12Zr2Ti2Si3Ge3Pb2O36 (F1) from its bands alone, for grains side by side. Solid lines give every carrier the same time between collisions, and dotted ones a rate of scattering in proportion to the density of states. Where the carriers are too heavy for bands, the values are only formal.

With holes, which are too heavy for band transport, so that these are formal values, BoltzTraP2's sums give the following, with S in μV/K:

| T (K) | Net doping per cm³ | Fermi level into the band (eV) | S xx | S yy | S zz | Mean S | Mean S in the second model | σ/τ (S/(m s)) |
| --- | --- | --- | --- | --- | --- | --- | --- | --- |
| 300 | 10¹⁷ | −0.226 | +948 | +901 | +862 | +885 | +888 | 4.26×10¹⁴ |
| 300 | 3×10¹⁷ | −0.198 | +853 | +806 | +768 | +791 | +794 | 1.28×10¹⁵ |
| 300 | 10¹⁸ | −0.167 | +750 | +702 | +664 | +687 | +690 | 4.26×10¹⁵ |
| 300 | 3×10¹⁸ | −0.138 | +655 | +608 | +569 | +592 | +595 | 1.28×10¹⁶ |
| 300 | 10¹⁹ | −0.107 | +551 | +504 | +466 | +488 | +491 | 4.25×10¹⁶ |
| 300 | 3×10¹⁹ | −0.078 | +457 | +409 | +371 | +393 | +396 | 1.27×10¹⁷ |
| 300 | 10²⁰ | −0.046 | +353 | +305 | +269 | +288 | +291 | 4.17×10¹⁷ |
| 300 | 3×10²⁰ | −0.013 | +259 | +209 | +179 | +190 | +192 | 1.19×10¹⁸ |
| 300 | 10²¹ | +0.034 | +155 | +98 | +111 | +74 | +69 | 3.17×10¹⁸ |
| 600 | 10¹⁷ | −0.494 | +991 | +938 | +976 | +926 | +916 | 2.41×10¹⁴ |
| 600 | 3×10¹⁷ | −0.438 | +897 | +844 | +881 | +832 | +822 | 7.23×10¹⁴ |
| 600 | 10¹⁸ | −0.375 | +793 | +740 | +777 | +728 | +718 | 2.41×10¹⁵ |
| 600 | 3×10¹⁸ | −0.318 | +698 | +645 | +683 | +633 | +623 | 7.23×10¹⁵ |
| 600 | 10¹⁹ | −0.256 | +594 | +542 | +579 | +529 | +519 | 2.40×10¹⁶ |
| 600 | 3×10¹⁹ | −0.199 | +500 | +447 | +485 | +435 | +424 | 7.18×10¹⁶ |
| 600 | 10²⁰ | −0.136 | +395 | +342 | +383 | +330 | +320 | 2.35×10¹⁷ |
| 600 | 3×10²⁰ | −0.075 | +299 | +246 | +292 | +235 | +223 | 6.71×10¹⁷ |
| 600 | 10²¹ | −0.002 | +191 | +136 | +202 | +128 | +111 | 1.86×10¹⁸ |
| 900 | 10¹⁷ | −0.782 | +1018 | +971 | +1025 | +965 | +947 | 1.51×10¹⁴ |
| 900 | 3×10¹⁷ | −0.697 | +923 | +877 | +930 | +871 | +852 | 4.53×10¹⁴ |
| 900 | 10¹⁸ | −0.604 | +819 | +773 | +827 | +767 | +748 | 1.51×10¹⁵ |
| 900 | 3×10¹⁸ | −0.518 | +725 | +678 | +732 | +672 | +654 | 4.53×10¹⁵ |
| 900 | 10¹⁹ | −0.425 | +621 | +574 | +628 | +568 | +550 | 1.51×10¹⁶ |
| 900 | 3×10¹⁹ | −0.340 | +526 | +480 | +534 | +474 | +455 | 4.51×10¹⁶ |
| 900 | 10²⁰ | −0.245 | +422 | +376 | +430 | +370 | +351 | 1.48×10¹⁷ |
| 900 | 3×10²⁰ | −0.157 | +327 | +280 | +337 | +275 | +255 | 4.28×10¹⁷ |
| 900 | 10²¹ | −0.055 | +222 | +175 | +237 | +173 | +149 | 1.24×10¹⁸ |

With four different tenths of the k-points left out of the fit, the mean S at 300 K and 10¹⁹ holes per cm³ is +487.6, +487.5, +487.2 and +488.2.

With electrons, which are too heavy for band transport, so that these are formal values, BoltzTraP2's sums give the following, with S in μV/K:

| T (K) | Net doping per cm³ | Fermi level into the band (eV) | S xx | S yy | S zz | Mean S | Mean S in the second model | σ/τ (S/(m s)) |
| --- | --- | --- | --- | --- | --- | --- | --- | --- |
| 300 | 10¹⁷ | −0.200 | −848 | −838 | −775 | −839 | −777 | 4.61×10¹⁴ |
| 300 | 3×10¹⁷ | −0.172 | −754 | −743 | −680 | −744 | −683 | 1.38×10¹⁵ |
| 300 | 10¹⁸ | −0.141 | −650 | −640 | −576 | −640 | −579 | 4.61×10¹⁵ |
| 300 | 3×10¹⁸ | −0.112 | −555 | −545 | −482 | −546 | −484 | 1.38×10¹⁶ |
| 300 | 10¹⁹ | −0.081 | −452 | −441 | −378 | −442 | −381 | 4.58×10¹⁶ |
| 300 | 3×10¹⁹ | −0.052 | −357 | −347 | −283 | −348 | −288 | 1.35×10¹⁷ |
| 300 | 10²⁰ | −0.019 | −255 | −244 | −180 | −245 | −188 | 4.30×10¹⁷ |
| 300 | 3×10²⁰ | +0.015 | −163 | −151 | −87 | −153 | −104 | 1.13×10¹⁸ |
| 300 | 10²¹ | +0.063 | −78 | −38 | +12 | −52 | −25 | 2.44×10¹⁸ |
| 600 | 10¹⁷ | −0.460 | −913 | −880 | −840 | −892 | −862 | 2.38×10¹⁴ |
| 600 | 3×10¹⁷ | −0.403 | −818 | −786 | −745 | −797 | −767 | 7.15×10¹⁴ |
| 600 | 10¹⁸ | −0.341 | −714 | −682 | −642 | −694 | −664 | 2.38×10¹⁵ |
| 600 | 3×10¹⁸ | −0.284 | −620 | −587 | −547 | −599 | −569 | 7.14×10¹⁵ |
| 600 | 10¹⁹ | −0.222 | −516 | −483 | −443 | −495 | −465 | 2.37×10¹⁶ |
| 600 | 3×10¹⁹ | −0.165 | −421 | −388 | −348 | −400 | −371 | 7.06×10¹⁶ |
| 600 | 10²⁰ | −0.101 | −318 | −284 | −244 | −296 | −268 | 2.29×10¹⁷ |
| 600 | 3×10²⁰ | −0.040 | −224 | −186 | −147 | −201 | −175 | 6.35×10¹⁷ |
| 600 | 10²¹ | +0.039 | −122 | −71 | −34 | −93 | −78 | 1.62×10¹⁸ |
| 900 | 10¹⁷ | −0.730 | −929 | −897 | −868 | −911 | −894 | 1.61×10¹⁴ |
| 900 | 3×10¹⁷ | −0.645 | −835 | −802 | −773 | −816 | −799 | 4.82×10¹⁴ |
| 900 | 10¹⁸ | −0.552 | −731 | −699 | −669 | −712 | −696 | 1.61×10¹⁵ |
| 900 | 3×10¹⁸ | −0.466 | −636 | −604 | −575 | −617 | −601 | 4.82×10¹⁵ |
| 900 | 10¹⁹ | −0.373 | −532 | −500 | −471 | −514 | −497 | 1.60×10¹⁶ |
| 900 | 3×10¹⁹ | −0.287 | −438 | −405 | −376 | −419 | −402 | 4.78×10¹⁶ |
| 900 | 10²⁰ | −0.192 | −333 | −300 | −271 | −314 | −298 | 1.56×10¹⁷ |
| 900 | 3×10²⁰ | −0.102 | −237 | −202 | −173 | −217 | −203 | 4.41×10¹⁷ |
| 900 | 10²¹ | +0.010 | −125 | −86 | −57 | −105 | −96 | 1.19×10¹⁸ |

With four different tenths of the k-points left out of the fit, the mean S at 300 K and 10¹⁹ electrons per cm³ is −441.2, −441.3, −440.8 and −441.7.

### Limits

The error bar on a Seebeck coefficient from the bands alone is its largest change when a tenth of the k-points is left out of the fit. That covers the sampling alone, and not the functional or the model. No power factor is given for holes. The holes' conductivity mass is over 3 electron masses, so they would go only about an atomic spacing between collisions, and band transport doesn't describe them. No power factor is given for electrons. The electrons' conductivity mass is over 3 electron masses, so they would go only about an atomic spacing between collisions, and band transport doesn't describe them. The holes are so heavy that they may hop, and the Seebeck coefficient of a band then doesn't apply. The electrons are so heavy that they may hop, and the Seebeck coefficient of a band then doesn't apply. The bands are taken as rigid, and as they are at 0 K. Whether the crystal can be doped so far, or survives these temperatures, isn't decided here.
